# The melt: density, structure, diffusion, conductivity and viscosity: PoPtO3, polymorph S1

The nominal charges in PoPtO3 are Po +2, Pt +4 and O -2.

Classical molecular dynamics of the melt in the open learned potential PET-MAD (pet-mad-s v1.6.0), which learned r²SCAN, with diffusion from mean squared displacements and viscosity from the Green–Kubo relation. A melt has no memory of a polymorph, so this holds for the composition. The box holds 120 atoms for 41 ps, so the melt cannot part into two liquids or lose a gas as a real one might, and diffusion in so small a box is somewhat too slow. The nuclei are classical, and the potential has no explicit electrons. PET-MAD has no spin–orbit coupling, and no bar covers that. The atomic mass is taken as 209 for Po, and the heat and damage of radioactive decay are left out.

A box of 120 atoms was melted at 2720 K and drawn out into a cube. Copies were run at 1.05, 1.2 and 1.35 times 1820 K, from which a slab of polymorph S1 showed signs of melting beside its melt in the runs on the crystal. The melting point may lie well below that. Each settled for 6 ps and was measured for 10 ps at zero pressure, and then ran for 25 ps at its mean volume with a weak thermostat. The time step was 2 fs.

A run is left out if it swelled to over 2.5 times the volume of the crystal at rest, as when something boils off, or if its volume drifted steadily by over 6% from the first three tenths of the measured stretch to the last three. So is any run hotter than one that swelled.

| T (K) | Volume over the crystal's | Drift (%) | Kept |
| --- | --- | --- | --- |
| 1910 | 1.17 ± 0.04 | -7.5 | no |
| 2180 | 1.23 ± 0.02 | 1.3 | yes |
| 2460 | 1.34 ± 0.03 | 5.7 | yes |

At 2460 K the volume still changed by over 3%, so the values there are rough.

## Density and heat capacity

The enthalpy is measured from the crystal at rest, whose volume is 14.62 Å³ per atom. Errors are from five blocks, and are doubled, since a melt's blocks are correlated. The density is 1.66054 × 90.413/V, where 90.413 is the mean atomic mass.

| T set (K) | T found (K) | Enthalpy (meV/atom) | V (Å³/atom) | Density (g/cm³) |
| --- | --- | --- | --- | --- |
| 2180 | 2130 | 928.7 ± 16.1 | 18.02 ± 0.31 | 8.330 ± 0.145 |
| 2460 | 2493 | 1101.4 ± 12.0 | 19.55 ± 0.44 | 7.678 ± 0.172 |

A melt that is still settling, or boiling, shows a drift. These are successive tenths of each measured stretch, as the enthalpy and V.

| Tenth | 2180 K | 2460 K |
| --- | --- | --- |
| 1 | 926.8, 18.13 | 1119.7, 18.97 |
| 2 | 938.8, 18.16 | 1112.9, 19.15 |
| 3 | 919.1, 18.00 | 1107.6, 19.33 |
| 4 | 931.4, 18.07 | 1076.3, 19.60 |
| 5 | 936.8, 17.57 | 1102.8, 19.49 |
| 6 | 926.8, 17.70 | 1068.6, 18.75 |
| 7 | 906.3, 17.62 | 1098.0, 19.56 |
| 8 | 897.5, 17.92 | 1100.0, 20.47 |
| 9 | 933.8, 18.85 | 1097.8, 20.17 |
| 10 | 969.8, 18.21 | 1130.3, 20.05 |

A straight line's slope is Σ (T − T̄) y / Σ (T − T̄)², with the temperatures found, and its error is from the points' errors or their scatter, whichever is larger. With y = ln V the expansion is 14.80/65884 = 225 ± 78 × 10⁻⁶/K, and with y the enthalpy the heat capacity is 31343/65884 = 0.4757 meV/K per atom, or 5.52 ± 0.64 k.

## Structure

g(r) is the density of one element's atoms at a distance r from another's, over their mean density. It was gathered in steps of 0.05 Å, and is printed in steps of 0.1 Å from the first that isn't empty.

At 2180 K:

| r (Å) | O–O | O–Pt | O–Po | Pt–Pt | Pt–Po | Po–Po |
| --- | --- | --- | --- | --- | --- | --- |
| 1.15 | 0.01 | 0 | 0 | 0 | 0 | 0 |
| 1.25 | 0.01 | 0 | 0 | 0 | 0 | 0 |
| 1.35 | 0.03 | 0 | 0 | 0 | 0 | 0 |
| 1.45 | 0.01 | 0 | 0 | 0 | 0 | 0 |
| 1.55 | 0 | 0 | 0 | 0 | 0 | 0 |
| 1.65 | 0 | 0.05 | 0 | 0 | 0 | 0 |
| 1.75 | 0 | 0.71 | 0.02 | 0 | 0 | 0 |
| 1.85 | 0 | 3.09 | 0.64 | 0 | 0 | 0 |
| 1.95 | 0.01 | 4.96 | 2.33 | 0 | 0 | 0 |
| 2.05 | 0.02 | 4.20 | 3.86 | 0 | 0 | 0 |
| 2.15 | 0.07 | 2.72 | 3.95 | 0 | 0 | 0 |
| 2.25 | 0.22 | 1.45 | 3.09 | 0.09 | 0.02 | 0 |
| 2.35 | 0.46 | 0.87 | 2.28 | 0.53 | 0.01 | 0 |
| 2.45 | 0.82 | 0.52 | 1.69 | 1.62 | 0.07 | 0 |
| 2.55 | 1.18 | 0.36 | 1.29 | 2.57 | 0.16 | 0 |
| 2.65 | 1.38 | 0.32 | 0.99 | 2.26 | 0.46 | 0 |
| 2.75 | 1.67 | 0.39 | 0.83 | 2.40 | 0.71 | 0 |
| 2.85 | 1.64 | 0.43 | 0.78 | 1.95 | 0.70 | 0.02 |
| 2.95 | 1.58 | 0.50 | 0.66 | 1.82 | 0.82 | 0.01 |
| 3.05 | 1.54 | 0.76 | 0.65 | 1.81 | 0.92 | 0.06 |
| 3.15 | 1.37 | 0.73 | 0.63 | 1.44 | 1.18 | 0.11 |
| 3.25 | 1.26 | 0.81 | 0.54 | 1.39 | 1.40 | 0.38 |
| 3.35 | 1.12 | 0.73 | 0.60 | 1.64 | 1.50 | 0.81 |
| 3.45 | 1.07 | 0.85 | 0.64 | 1.67 | 1.65 | 1.03 |
| 3.55 | 0.93 | 0.92 | 0.62 | 1.54 | 1.75 | 1.38 |
| 3.65 | 0.90 | 0.94 | 0.63 | 1.46 | 1.61 | 1.78 |
| 3.75 | 0.91 | 0.92 | 0.72 | 1.24 | 1.61 | 1.86 |
| 3.85 | 0.96 | 0.98 | 0.75 | 1.14 | 1.44 | 2.11 |
| 3.95 | 1.01 | 0.96 | 0.83 | 0.78 | 1.31 | 1.91 |
| 4.05 | 1.00 | 0.96 | 0.83 | 0.79 | 1.09 | 2.04 |
| 4.15 | 0.95 | 0.99 | 0.87 | 0.77 | 1.01 | 1.85 |
| 4.25 | 0.95 | 1.10 | 0.93 | 0.61 | 0.91 | 1.62 |
| 4.35 | 0.95 | 1.13 | 0.99 | 0.70 | 0.90 | 1.31 |
| 4.45 | 0.96 | 1.19 | 1.01 | 0.68 | 0.85 | 1.08 |
| 4.55 | 0.97 | 1.20 | 1.07 | 0.74 | 0.81 | 1.03 |
| 4.65 | 0.96 | 1.17 | 1.16 | 0.82 | 0.82 | 1.03 |
| 4.75 | 0.91 | 1.11 | 1.13 | 0.72 | 0.77 | 0.83 |
| 4.85 | 0.94 | 1.12 | 1.17 | 0.80 | 0.74 | 0.99 |
| 4.95 | 0.94 | 1.09 | 1.14 | 0.87 | 0.83 | 0.75 |
| 5.05 | 0.95 | 1.03 | 1.09 | 1.02 | 0.86 | 0.81 |
| 5.15 | 0.98 | 1.02 | 1.10 | 1.04 | 0.79 | 0.81 |
| 5.25 | 0.98 | 1.02 | 1.13 | 0.94 | 0.90 | 0.76 |
| 5.35 | 0.99 | 0.99 | 1.12 | 0.98 | 0.94 | 0.87 |
| 5.45 | 1.01 | 0.98 | 1.06 | 1.04 | 0.89 | 0.82 |
| 5.55 | 1.01 | 0.99 | 1.05 | 0.92 | 0.99 | 0.85 |
| 5.65 | 1.00 | 0.97 | 1.04 | 1.04 | 0.99 | 0.76 |
| 5.75 | 0.98 | 0.94 | 1.04 | 0.98 | 1.04 | 0.86 |
| 5.85 | 1.01 | 0.96 | 1.00 | 1.04 | 1.06 | 0.93 |
| 5.95 | 1.02 | 0.93 | 1.00 | 0.98 | 1.06 | 0.85 |

At 2460 K:

| r (Å) | O–O | O–Pt | O–Po | Pt–Pt | Pt–Po | Po–Po |
| --- | --- | --- | --- | --- | --- | --- |
| 1.15 | 0.01 | 0 | 0 | 0 | 0 | 0 |
| 1.25 | 0.02 | 0 | 0 | 0 | 0 | 0 |
| 1.35 | 0.03 | 0 | 0 | 0 | 0 | 0 |
| 1.45 | 0.04 | 0 | 0 | 0 | 0 | 0 |
| 1.55 | 0 | 0 | 0 | 0 | 0 | 0 |
| 1.65 | 0 | 0.11 | 0 | 0 | 0 | 0 |
| 1.75 | 0 | 1.30 | 0.08 | 0 | 0 | 0 |
| 1.85 | 0.01 | 3.74 | 0.86 | 0 | 0 | 0 |
| 1.95 | 0.02 | 4.91 | 2.85 | 0 | 0 | 0 |
| 2.05 | 0.03 | 3.87 | 4.15 | 0 | 0 | 0 |
| 2.15 | 0.08 | 2.57 | 3.77 | 0.02 | 0 | 0 |
| 2.25 | 0.24 | 1.37 | 2.93 | 0.12 | 0 | 0 |
| 2.35 | 0.46 | 0.86 | 2.18 | 0.66 | 0.05 | 0 |
| 2.45 | 0.81 | 0.57 | 1.73 | 1.38 | 0.17 | 0 |
| 2.55 | 1.08 | 0.38 | 1.28 | 2.12 | 0.33 | 0 |
| 2.65 | 1.37 | 0.36 | 0.88 | 2.45 | 0.61 | 0 |
| 2.75 | 1.50 | 0.38 | 0.78 | 2.03 | 0.58 | 0 |
| 2.85 | 1.53 | 0.44 | 0.75 | 1.86 | 0.70 | 0.01 |
| 2.95 | 1.58 | 0.55 | 0.68 | 1.51 | 0.93 | 0.04 |
| 3.05 | 1.43 | 0.64 | 0.62 | 1.42 | 1.04 | 0.05 |
| 3.15 | 1.32 | 0.71 | 0.59 | 1.54 | 1.19 | 0.20 |
| 3.25 | 1.25 | 0.74 | 0.66 | 1.54 | 1.22 | 0.45 |
| 3.35 | 1.17 | 0.88 | 0.65 | 1.65 | 1.57 | 0.76 |
| 3.45 | 1.05 | 0.81 | 0.62 | 1.56 | 1.42 | 1.29 |
| 3.55 | 1.00 | 0.88 | 0.68 | 1.47 | 1.36 | 1.43 |
| 3.65 | 1.01 | 0.83 | 0.67 | 1.31 | 1.54 | 1.73 |
| 3.75 | 1.01 | 0.94 | 0.71 | 1.22 | 1.46 | 1.88 |
| 3.85 | 1.01 | 0.93 | 0.72 | 0.99 | 1.33 | 1.93 |
| 3.95 | 1.02 | 0.90 | 0.80 | 0.81 | 1.35 | 1.81 |
| 4.05 | 0.97 | 0.97 | 0.84 | 0.98 | 1.29 | 1.88 |
| 4.15 | 0.99 | 1.06 | 0.90 | 0.75 | 1.07 | 1.64 |
| 4.25 | 0.99 | 1.08 | 0.91 | 0.79 | 0.88 | 1.41 |
| 4.35 | 0.95 | 1.14 | 0.97 | 0.83 | 0.90 | 1.28 |
| 4.45 | 0.93 | 1.14 | 1.01 | 0.93 | 0.85 | 1.19 |
| 4.55 | 0.93 | 1.14 | 1.06 | 0.87 | 0.82 | 1.26 |
| 4.65 | 0.89 | 1.13 | 1.10 | 0.93 | 0.78 | 0.98 |
| 4.75 | 0.95 | 1.19 | 1.11 | 0.83 | 0.84 | 1.01 |
| 4.85 | 0.93 | 1.10 | 1.15 | 0.85 | 0.85 | 0.92 |
| 4.95 | 0.97 | 1.06 | 1.18 | 0.99 | 0.88 | 0.85 |
| 5.05 | 0.97 | 1.05 | 1.11 | 0.94 | 0.87 | 0.83 |
| 5.15 | 0.99 | 1.04 | 1.15 | 0.86 | 0.96 | 0.90 |
| 5.25 | 0.97 | 1.05 | 1.07 | 0.96 | 0.82 | 0.83 |
| 5.35 | 0.98 | 1.03 | 1.09 | 0.88 | 0.94 | 0.71 |
| 5.45 | 0.98 | 0.98 | 1.09 | 0.97 | 0.97 | 0.75 |
| 5.55 | 1.02 | 0.95 | 1.03 | 1.04 | 0.90 | 0.83 |
| 5.65 | 0.99 | 0.95 | 1.06 | 1.03 | 0.97 | 0.78 |
| 5.75 | 1.00 | 0.92 | 1.01 | 1.04 | 1.02 | 0.80 |
| 5.85 | 1.01 | 0.97 | 1.06 | 0.99 | 0.99 | 0.83 |
| 5.95 | 1.01 | 0.98 | 0.99 | 1.00 | 0.99 | 0.95 |

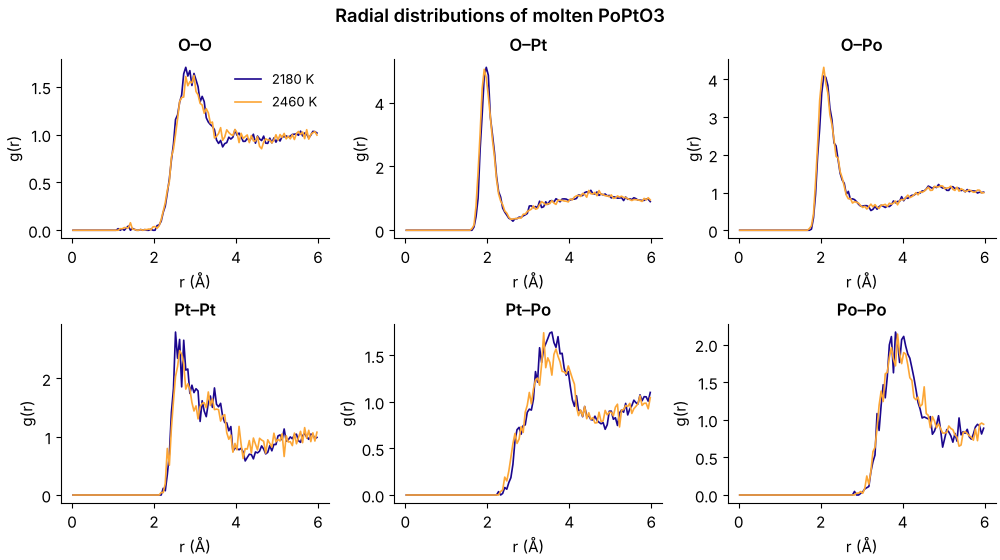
The radial distribution of each pair of elements in molten PoPtO3, at 2180 and 2460 K.

The number of neighbours is the integral of 4πr²ρ g(r) out to the minimum after the first peak, on the finer steps. A peak under 0.8 doesn't count, and a pair is left out unless g(r), smoothed, then falls to under 1 and under 0.6 of the peak within the range gathered.

| T (K) | Pair | Peak (Å) | Height | Minimum (Å) | Of the second round the first | Of the first round the second |
| --- | --- | --- | --- | --- | --- | --- |
| 2180 | O–O | 2.78 | 1.7 | 3.70 | 6.54 | 6.54 |
| 2460 | O–O | 2.98 | 1.6 | 4.65 | 12.16 | 12.16 |
| 2180 | O–Pt | 1.98 | 5.1 | 2.65 | 1.12 | 3.37 |
| 2460 | O–Pt | 1.93 | 5.0 | 2.65 | 1.06 | 3.19 |
| 2180 | O–Po | 2.08 | 4.1 | 3.30 | 1.89 | 5.67 |
| 2460 | O–Po | 2.08 | 4.3 | 3.15 | 1.63 | 4.90 |
| 2180 | Pt–Pt | 2.53 | 2.8 | 4.30 | 4.21 | 4.21 |
| 2460 | Pt–Pt | 2.62 | 2.5 | 4.25 | 3.67 | 3.67 |
| 2180 | Pt–Po | 3.58 | 1.8 | 4.85 | 4.87 | 4.87 |
| 2460 | Pt–Po | 3.38 | 1.7 | 4.65 | 3.96 | 3.96 |
| 2180 | Po–Po | 4.03 | 2.1 | 5.25 | 6.31 | 6.31 |
| 2460 | Po–Po | 3.88 | 2.1 | 5.40 | 6.29 | 6.29 |

## Diffusion

The mean squared displacement of O, in Å²:

| Time (ps) | 2180 K | 2460 K |
| --- | --- | --- |
| 0.1 | 0.70 | 0.92 |
| 0.2 | 1.15 | 1.64 |
| 0.3 | 1.61 | 2.37 |
| 0.5 | 2.44 | 3.80 |
| 0.7 | 3.22 | 5.18 |
| 1.1 | 4.75 | 7.90 |
| 1.7 | 6.90 | 12.03 |
| 2.5 | 9.67 | 17.70 |
| 3.8 | 14.13 | 26.93 |
| 5.0 | 18.26 | 35.20 |
| 6.2 | 22.48 | 42.74 |
| 7.5 | 26.71 | 50.23 |
| 8.8 | 31.24 | 58.20 |
| 10.0 | 34.71 | 66.64 |

The mean squared displacement of Pt, in Å²:

| Time (ps) | 2180 K | 2460 K |
| --- | --- | --- |
| 0.1 | 0.20 | 0.24 |
| 0.2 | 0.50 | 0.66 |
| 0.3 | 0.77 | 1.11 |
| 0.5 | 1.25 | 2.00 |
| 0.7 | 1.68 | 2.87 |
| 1.1 | 2.54 | 4.57 |
| 1.7 | 3.66 | 7.16 |
| 2.5 | 5.08 | 10.48 |
| 3.8 | 7.35 | 15.99 |
| 5.0 | 9.77 | 21.36 |
| 6.2 | 12.12 | 26.75 |
| 7.5 | 14.78 | 31.38 |
| 8.8 | 17.65 | 36.25 |
| 10.0 | 20.04 | 40.74 |

The mean squared displacement of Po, in Å²:

| Time (ps) | 2180 K | 2460 K |
| --- | --- | --- |
| 0.1 | 0.19 | 0.23 |
| 0.2 | 0.52 | 0.64 |
| 0.3 | 0.82 | 1.07 |
| 0.5 | 1.33 | 1.90 |
| 0.7 | 1.77 | 2.71 |
| 1.1 | 2.62 | 4.24 |
| 1.7 | 3.84 | 6.44 |
| 2.5 | 5.51 | 9.44 |
| 3.8 | 7.95 | 13.96 |
| 5.0 | 9.87 | 18.03 |
| 6.2 | 11.53 | 21.76 |
| 7.5 | 13.09 | 25.79 |
| 8.8 | 14.65 | 29.73 |
| 10.0 | 16.30 | 34.26 |

D is a sixth of the slope between a tenth and four tenths of the run, with an error from resampling the atoms. The table has it in 10⁻⁵ cm²/s, which is a tenth of an Å²/ps.

| Element | 2180 K | 2460 K |
| --- | --- | --- |
| O | 5.61 ± 0.44 | 10.68 ± 0.79 |
| Pt | 3.36 ± 0.50 | 6.73 ± 1.05 |
| Po | 2.33 ± 0.29 | 5.42 ± 0.55 |

## Ionic conductivity

If the ions moved independently with their nominal charges, σ would be Σ N q² D / (V kT), which is 16.02 S/cm when q is in e, D in Å²/ps, V in Å³ and kT in eV. At 2180 K that is 16.02 × (72 × 2² × 0.5609 + 24 × 4² × 0.3358 + 24 × 2² × 0.2332)/(2163 × 0.1879) = 12.34 S/cm. Ions that are bound in a complex move together and carry less. So the second value uses the growth of the squared total dipole, Σ q r, between 1 and 3 ps, in the place of 6 t Σ N q² D. Its error is from five blocks.

| T (K) | Independent (S/cm) | Dipole's growth over 6 t V (e²/Å ps) | Together (S/cm) |
| --- | --- | --- | --- |
| 2180 | 12.34 ± 0.92 | 9.47e-2 ± 2.22e-2 | 8.08 ± 1.89 |
| 2460 | 19.90 ± 1.50 | 1.65e-1 ± 5.83e-2 | 12.45 ± 4.41 |

## Viscosity

The viscosity is V/kT times the integral of a shear stress's correlation with itself. Five independent shear stresses were followed, each in two halves of the run, and the error is the standard error of those ten. The table has the integral in mPa s against its upper limit.

| Limit (ps) | 2180 K | 2460 K |
| --- | --- | --- |
| 0.2 | 1.80 ± 0.07 | 1.36 ± 0.10 |
| 0.4 | 2.08 ± 0.15 | 1.61 ± 0.15 |
| 0.6 | 2.41 ± 0.21 | 1.69 ± 0.22 |
| 0.8 | 2.72 ± 0.21 | 1.73 ± 0.26 |
| 1.0 | 2.65 ± 0.20 | 1.82 ± 0.32 |
| 1.2 | 2.56 ± 0.25 | 2.00 ± 0.33 |
| 1.4 | 2.66 ± 0.34 | 1.99 ± 0.35 |
| 1.6 | 2.57 ± 0.44 | 2.09 ± 0.37 |
| 1.8 | 2.55 ± 0.45 | 2.12 ± 0.40 |
| 2.0 | 2.44 ± 0.50 | 2.19 ± 0.47 |
| 2.2 | 2.57 ± 0.55 | 2.20 ± 0.45 |
| 2.4 | 2.59 ± 0.51 | 2.16 ± 0.45 |
| 2.6 | 2.42 ± 0.49 | 2.05 ± 0.51 |
| 2.8 | 2.60 ± 0.52 | 1.94 ± 0.53 |
| 3.0 | 2.71 ± 0.54 | 1.99 ± 0.54 |
| 3.2 | 2.77 ± 0.56 | 2.01 ± 0.50 |
| 3.4 | 2.88 ± 0.59 | 1.90 ± 0.52 |
| 3.6 | 2.70 ± 0.61 | 2.05 ± 0.52 |
| 3.8 | 2.64 ± 0.65 | 2.17 ± 0.44 |
| 4.0 | 2.49 ± 0.70 | 2.31 ± 0.38 |

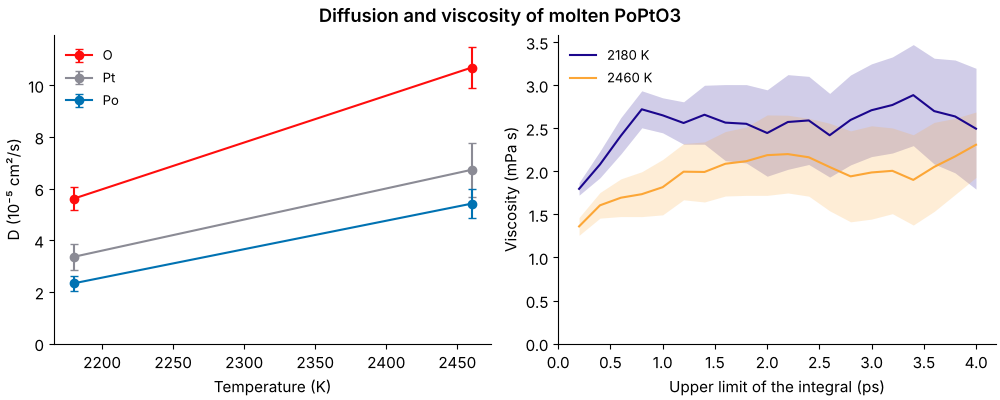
Each element's diffusion coefficient in molten PoPtO3 against temperature (left), and the Green–Kubo integral of its shear stress with its standard error (right). Its noise grows with the limit, so a viscosity is read from the first stretch that rises by under 15%, if there is one, and leaves out any later drift.

Noise grows with the limit, so the value taken is the mean over the first stretch, from 0.6, 1, 1.4 or 2 ps to twice that, in which the integral rises by under 15%. Half that stretch's change is added to its error in quadrature. Failing such a stretch the last is used, and gives only a lower limit if the rise is larger than the error. At 2180 K it is 2.59 ± 0.23 mPa s, from 0.6 to 1.2 ps. At 2460 K it is 2.09 ± 0.44 mPa s, from 1.4 to 2.8 ps.
